# Raman spectrum: KLuBr4, polymorph S2

The nominal charges in KLuBr4 are K +1, Lu +3 and Br -1.

## The Raman tensors

A vibration scatters light if it changes the polarisability. The modes are from r²SCAN+rVV10. Each allowed mode was frozen in, by 0.03 Å for the atom that moves most and in both senses, and ε∞ was calculated for both in r²SCAN, in our DFT code, on a mesh of 3×3×1 k-points. The slope of the polarisability is V/4π times that of ε∞, and was averaged over the symmetry. This took the place of third-order perturbation theory, whose bound on its own error was 41% of the largest entry, and so over the 25% that is accepted.

Our DFT code returned these values of ε∞, as xx, yy, zz, yz, xz and xy, with the normal coordinate Q in Å √amu:

| cm⁻¹ | Symmetry | Q | At +Q | At −Q |
| --- | --- | --- | --- | --- |
| 22.8 | Bg | 0.9520 | 2.956563 3.102465 3.056186 0.000129 0.026248 -0.000590 | 2.956563 3.102465 3.056186 -0.000129 0.026248 0.000590 |
| 28.6 | Ag | 0.9180 | 2.954477 3.099525 3.056271 0.000000 0.024304 0.000000 | 2.958654 3.105445 3.056054 0.000000 0.028273 0.000000 |
| 36.5 | Ag | 0.7340 | 2.954681 3.103821 3.056303 0.000000 0.027083 0.000000 | 2.958380 3.101199 3.056033 0.000000 0.025437 0.000000 |
| 39.9 | Bg | 0.7822 | 2.956575 3.102569 3.056194 0.002604 0.026257 -0.001456 | 2.956575 3.102569 3.056194 -0.002604 0.026257 0.001456 |
| 42.2 | Ag | 0.6428 | 2.956704 3.100521 3.057660 0.000000 0.023837 0.000000 | 2.956309 3.104506 3.054659 0.000000 0.028731 0.000000 |
| 52.7 | Bg | 0.6793 | 2.956478 3.102529 3.056165 -0.001812 0.026257 -0.001553 | 2.956478 3.102529 3.056165 0.001812 0.026257 0.001553 |
| 53.9 | Ag | 0.9485 | 2.955217 3.107173 3.053258 0.000000 0.025531 0.000000 | 2.957726 3.098014 3.059286 0.000000 0.027107 0.000000 |
| 57.6 | Bg | 1.1893 | 2.956684 3.102919 3.056296 0.001218 0.026282 -0.000982 | 2.956684 3.102919 3.056296 -0.001218 0.026282 0.000982 |
| 58.1 | Ag | 1.1813 | 2.955587 3.101613 3.062025 0.000000 0.026899 0.000000 | 2.957621 3.103980 3.050392 0.000000 0.025643 0.000000 |
| 60.5 | Bg | 0.7626 | 2.956482 3.102494 3.056299 -0.002130 0.026288 0.000468 | 2.956482 3.102494 3.056299 0.002130 0.026288 -0.000468 |
| 64.1 | Ag | 0.8166 | 2.950204 3.105040 3.056977 0.000000 0.025662 0.000000 | 2.962902 3.099945 3.055362 0.000000 0.026904 0.000000 |
| 65.2 | Bg | 0.9151 | 2.956620 3.102565 3.056196 -0.003713 0.026281 0.000053 | 2.956620 3.102565 3.056196 0.003713 0.026281 -0.000053 |
| 73.6 | Bg | 0.7229 | 2.956506 3.102497 3.056189 0.002043 0.026258 0.001950 | 2.956506 3.102497 3.056189 -0.002043 0.026258 -0.001950 |
| 75.0 | Ag | 0.7300 | 2.948933 3.107302 3.058440 0.000000 0.030156 0.000000 | 2.964339 3.097898 3.053894 0.000000 0.022353 0.000000 |
| 79.1 | Bg | 0.6697 | 2.956465 3.102488 3.056108 0.000307 0.026262 -0.001709 | 2.956464 3.102488 3.056108 -0.000307 0.026262 0.001709 |
| 79.3 | Ag | 0.7106 | 2.954712 3.099806 3.059316 0.000000 0.026505 0.000000 | 2.958364 3.105071 3.052873 0.000000 0.025958 0.000000 |
| 84.1 | Bg | 0.7523 | 2.956669 3.102618 3.056204 0.000926 0.026261 -0.001456 | 2.956669 3.102618 3.056204 -0.000926 0.026261 0.001456 |
| 86.9 | Ag | 0.8943 | 2.954308 3.104955 3.057577 0.000000 0.027398 0.000000 | 2.958775 3.100815 3.054990 0.000000 0.025195 0.000000 |
| 91.9 | Ag | 0.5127 | 2.955857 3.104550 3.057464 0.000000 0.025778 0.000000 | 2.957096 3.100372 3.054806 0.000000 0.026718 0.000000 |
| 93.8 | Bg | 0.7504 | 2.956601 3.102629 3.056226 -0.000782 0.026232 0.001384 | 2.956601 3.102629 3.056226 0.000782 0.026232 -0.001384 |
| 100.0 | Bg | 0.4743 | 2.956445 3.102429 3.056116 0.000232 0.026271 0.000831 | 2.956445 3.102429 3.056116 -0.000232 0.026271 -0.000831 |
| 107.6 | Ag | 0.6573 | 2.951512 3.100642 3.065110 0.000000 0.029571 0.000000 | 2.961465 3.104158 3.046920 0.000000 0.023064 0.000000 |
| 113.7 | Ag | 0.4346 | 2.956167 3.103520 3.056454 0.000000 0.027128 0.000000 | 2.956738 3.101354 3.055717 0.000000 0.025415 0.000000 |
| 125.6 | Bg | 0.7465 | 2.956510 3.102452 3.056103 0.001302 0.026228 -0.001438 | 2.956510 3.102452 3.056103 -0.001302 0.026228 0.001438 |
| 131.4 | Ag | 0.6948 | 2.957089 3.104530 3.054924 0.000000 0.027472 0.000000 | 2.955844 3.100354 3.057400 0.000000 0.024979 0.000000 |
| 132.9 | Bg | 0.6510 | 2.956523 3.102442 3.056260 -0.001959 0.026263 0.001595 | 2.956523 3.102442 3.056260 0.001959 0.026263 -0.001595 |
| 138.4 | Ag | 0.7242 | 2.954463 3.104808 3.059622 0.000000 0.023435 0.000000 | 2.958515 3.099930 3.052808 0.000000 0.029060 0.000000 |
| 141.7 | Bg | 0.6256 | 2.956425 3.102402 3.056148 0.001505 0.026248 0.003688 | 2.956425 3.102402 3.056148 -0.001505 0.026248 -0.003688 |
| 158.7 | Ag | 0.6846 | 2.976556 3.104559 3.061927 0.000000 0.024092 0.000000 | 2.937211 3.100714 3.050492 0.000000 0.028382 0.000000 |
| 158.8 | Bg | 0.6723 | 2.956878 3.102627 3.056205 -0.001215 0.026242 -0.001508 | 2.956879 3.102627 3.056205 0.001215 0.026242 0.001508 |
| 171.8 | Bg | 0.8663 | 2.956062 3.102357 3.056110 0.003723 0.026352 -0.000073 | 2.956062 3.102357 3.056110 -0.003723 0.026352 0.000073 |
| 172.5 | Ag | 0.9109 | 2.955236 3.099270 3.063731 0.000000 0.018921 0.000000 | 2.956794 3.105538 3.048735 0.000000 0.033657 0.000000 |
| 180.2 | Ag | 1.0446 | 2.952374 3.096547 3.046337 0.000000 0.031411 0.000000 | 2.960835 3.107908 3.066243 0.000000 0.021139 0.000000 |
| 181.9 | Bg | 0.8560 | 2.956633 3.102407 3.056311 -0.007425 0.026298 -0.005323 | 2.956633 3.102407 3.056311 0.007425 0.026298 0.005323 |
| 193.7 | Ag | 0.7355 | 2.967126 3.114379 3.074663 0.000000 0.026566 0.000000 | 2.946156 3.090906 3.038149 0.000000 0.025950 0.000000 |
| 196.9 | Bg | 0.7106 | 2.956555 3.102563 3.056530 -0.004004 0.026148 0.002101 | 2.956555 3.102563 3.056530 0.004004 0.026148 -0.002101 |

So the Raman tensors, in Å²/√amu, are as follows, with one for each partner of a degenerate mode.

| cm⁻¹ | Symmetry | xx | yy | zz | yz | xz | xy |
| --- | --- | --- | --- | --- | --- | --- | --- |
| 22.8 | Bg | 0.000 | 0.000 | 0.000 | 0.009 | 0.000 | -0.040 |
| 28.6 | Ag | -0.146 | -0.206 | 0.008 | 0.000 | -0.138 | 0.000 |
| 36.5 | Ag | -0.161 | 0.114 | 0.012 | 0.000 | 0.072 | 0.000 |
| 39.9 | Bg | 0.000 | 0.000 | 0.000 | 0.213 | 0.000 | -0.119 |
| 42.2 | Ag | 0.020 | -0.198 | 0.149 | 0.000 | -0.244 | 0.000 |
| 52.7 | Bg | 0.000 | 0.000 | 0.000 | -0.171 | 0.000 | -0.146 |
| 53.9 | Ag | -0.085 | 0.309 | -0.203 | 0.000 | -0.053 | 0.000 |
| 57.6 | Bg | 0.000 | 0.000 | 0.000 | 0.066 | 0.000 | -0.053 |
| 58.1 | Ag | -0.055 | -0.064 | 0.315 | 0.000 | 0.034 | 0.000 |
| 60.5 | Bg | 0.000 | 0.000 | 0.000 | -0.179 | 0.000 | 0.039 |
| 64.1 | Ag | -0.497 | 0.200 | 0.063 | 0.000 | -0.049 | 0.000 |
| 65.2 | Bg | 0.000 | 0.000 | 0.000 | -0.260 | 0.000 | 0.004 |
| 73.6 | Bg | 0.000 | 0.000 | 0.000 | 0.181 | 0.000 | 0.173 |
| 75.0 | Ag | -0.675 | 0.412 | 0.199 | 0.000 | 0.342 | 0.000 |
| 79.1 | Bg | 0.000 | 0.000 | 0.000 | 0.029 | 0.000 | -0.163 |
| 79.3 | Ag | -0.164 | -0.237 | 0.290 | 0.000 | 0.025 | 0.000 |
| 84.1 | Bg | 0.000 | 0.000 | 0.000 | 0.079 | 0.000 | -0.124 |
| 86.9 | Ag | -0.160 | 0.148 | 0.093 | 0.000 | 0.079 | 0.000 |
| 91.9 | Ag | -0.077 | 0.261 | 0.166 | 0.000 | -0.059 | 0.000 |
| 93.8 | Bg | 0.000 | 0.000 | 0.000 | -0.067 | 0.000 | 0.118 |
| 100.0 | Bg | 0.000 | 0.000 | 0.000 | 0.031 | 0.000 | 0.112 |
| 107.6 | Ag | -0.484 | -0.171 | 0.885 | 0.000 | 0.317 | 0.000 |
| 113.7 | Ag | -0.042 | 0.159 | 0.054 | 0.000 | 0.126 | 0.000 |
| 125.6 | Bg | 0.000 | 0.000 | 0.000 | 0.112 | 0.000 | -0.123 |
| 131.4 | Ag | 0.057 | 0.192 | -0.114 | 0.000 | 0.115 | 0.000 |
| 132.9 | Bg | 0.000 | 0.000 | 0.000 | -0.193 | 0.000 | 0.157 |
| 138.4 | Ag | -0.179 | 0.215 | 0.301 | 0.000 | -0.248 | 0.000 |
| 141.7 | Bg | 0.000 | 0.000 | 0.000 | 0.154 | 0.000 | 0.377 |
| 158.7 | Ag | 1.839 | 0.180 | 0.534 | 0.000 | -0.200 | 0.000 |
| 158.8 | Bg | 0.000 | 0.000 | 0.000 | -0.116 | 0.000 | -0.144 |
| 171.8 | Bg | 0.000 | 0.000 | 0.000 | 0.275 | 0.000 | -0.005 |
| 172.5 | Ag | -0.055 | -0.220 | 0.527 | 0.000 | -0.518 | 0.000 |
| 180.2 | Ag | -0.259 | -0.348 | -0.610 | 0.000 | 0.315 | 0.000 |
| 181.9 | Bg | 0.000 | 0.000 | 0.000 | -0.555 | 0.000 | -0.398 |
| 193.7 | Ag | 0.912 | 1.021 | 1.588 | 0.000 | 0.027 | 0.000 |
| 196.9 | Bg | 0.000 | 0.000 | 0.000 | -0.361 | 0.000 | 0.189 |

## The lines of a powder

A powder sees only a tensor's mean a and its anisotropy γ, summed in squares over any partners. The activity, here for each primitive cell, is 45a² + 7γ², and the depolarisation ratio is 3γ²/(45a² + 4γ²), which is 0.75 unless the mode keeps the whole symmetry. For the strongest line, at 159 cm⁻¹ (Ag), a² = 0.7240 and γ² = 2.4099 Å⁴/amu, so 45a² + 7γ² = 49.45. A line's area is the activity times (ν₀ − ν)⁴ (n + 1)/ν, where ν₀ is the laser's 18,797 cm⁻¹ and n is the mode's occupation, here 0.877 at 300 K. As the share of the light that is sent straight back, this line's is 51.2 × 10⁻⁹ per cm and steradian.

| cm⁻¹ | Symmetry | a² | γ² | Activity (Å⁴/amu) | Depolarisation | Area (strongest = 100) | Kinetic energy and motion |
| --- | --- | --- | --- | --- | --- | --- | --- |
| 22.8 | Bg | 0 | 0.0049 | 0.0346 | 0.75 | 2.6 | Br 76% |
| 28.6 | Ag | 0.0132 | 0.0938 | 1.25 | 0.29 | 60.0 | Br 74% |
| 36.5 | Ag | 0.0001 | 0.0736 | 0.521 | 0.73 | 15.6 | Br 81% |
| 39.9 | Bg | 0 | 0.179 | 1.25 | 0.75 | 31.6 | Br 88% |
| 42.2 | Ag | 0.0001 | 0.271 | 1.90 | 0.75 | 43.1 | Br 85% |
| 52.7 | Bg | 0 | 0.152 | 1.06 | 0.75 | 15.8 | Br 86% |
| 53.9 | Ag | 0 | 0.224 | 1.57 | 0.75 | 22.4 | Br 45%, Lu 39%, K 16% |
| 57.6 | Bg | 0 | 0.0213 | 0.149 | 0.75 | 1.9 | Br 64%, Lu 29% |
| 58.1 | Ag | 0.0043 | 0.144 | 1.20 | 0.56 | 14.9 | Br 58%, Lu 34% |
| 60.5 | Bg | 0 | 0.100 | 0.703 | 0.75 | 8.1 | Br 47%, Lu 29%, K 24% |
| 64.1 | Ag | 0.0061 | 0.416 | 3.19 | 0.64 | 32.8 | Br 78%, K 17% |
| 65.2 | Bg | 0 | 0.202 | 1.42 | 0.75 | 14.1 | Br 75%, Lu 19% |
| 73.6 | Bg | 0 | 0.187 | 1.31 | 0.75 | 10.4 | Br 63%, K 27% |
| 75.0 | Ag | 0.0005 | 1.35 | 9.45 | 0.75 | 72.7 | Br 88% |
| 79.1 | Bg | 0 | 0.0826 | 0.578 | 0.75 | 4.0 | Br 58%, K 31% |
| 79.3 | Ag | 0.0014 | 0.247 | 1.79 | 0.71 | 12.4 | Br 55%, K 28%, Lu 17% |
| 84.1 | Bg | 0 | 0.0646 | 0.452 | 0.75 | 2.8 | Br 40%, Lu 35%, K 25% |
| 86.9 | Ag | 0.0007 | 0.0994 | 0.728 | 0.69 | 4.3 | Lu 42%, Br 41%, K 18% |
| 91.9 | Ag | 0.0136 | 0.102 | 1.32 | 0.30 | 7.0 | K 54%, Br 23%, Lu 23% |
| 93.8 | Bg | 0 | 0.0551 | 0.386 | 0.75 | 2.0 | Br 41%, Lu 34%, K 25% |
| 100.0 | Bg | 0 | 0.0406 | 0.284 | 0.75 | 1.3 | K 63%, Br 34% |
| 107.6 | Ag | 0.0059 | 1.85 | 13.2 | 0.72 | 52.6 | Br 66%, K 33% |
| 113.7 | Ag | 0.0033 | 0.0782 | 0.694 | 0.51 | 2.5 | K 75%, Br 22% |
| 125.6 | Bg | 0 | 0.0829 | 0.580 | 0.75 | 1.8 | Br 78%, K 21%; stretches Lu–Br |
| 131.4 | Ag | 0.0020 | 0.110 | 0.863 | 0.62 | 2.4 | Br 94%; stretches Lu–Br |
| 132.9 | Bg | 0 | 0.185 | 1.29 | 0.75 | 3.6 | Br 89%; stretches Lu–Br |
| 138.4 | Ag | 0.0127 | 0.382 | 3.24 | 0.55 | 8.3 | Br 90%; stretches Lu–Br |
| 141.7 | Bg | 0 | 0.498 | 3.48 | 0.75 | 8.6 | Br 62%, K 36% |
| 158.7 | Ag | 0.724 | 2.41 | 49.4 | 0.17 | 100.0 | Br 90%; stretches Lu–Br |
| 158.8 | Bg | 0 | 0.102 | 0.713 | 0.75 | 1.4 | Br 91%; stretches Lu–Br |
| 171.8 | Bg | 0 | 0.227 | 1.59 | 0.75 | 2.8 | Br 75%, Lu 25%; stretches Lu–Br |
| 172.5 | Ag | 0.0070 | 1.27 | 9.17 | 0.71 | 16.1 | Br 74%, Lu 25%; stretches Lu–Br |
| 180.2 | Ag | 0.164 | 0.397 | 10.2 | 0.13 | 16.6 | Br 65%, Lu 34%; stretches Lu–Br |
| 181.9 | Bg | 0 | 1.40 | 9.79 | 0.75 | 15.7 | Br 67%, Lu 32%; stretches Lu–Br |
| 193.7 | Ag | 1.38 | 0.397 | 64.8 | 0.02 | 93.9 | Br 70%, Lu 29%; stretches Lu–Br |
| 196.9 | Bg | 0 | 0.497 | 3.48 | 0.75 | 4.9 | Br 66%, Lu 32%; stretches Lu–Br |

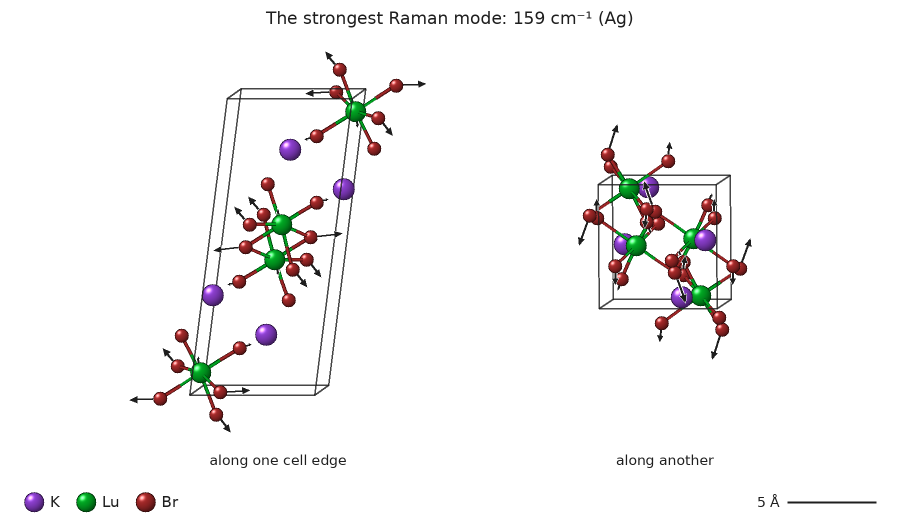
The strongest Raman mode of polymorph S2 of KLuBr4, at 159 cm⁻¹ (Ag). Its kinetic energy and motion: Br 90%; stretches Lu–Br. The arrows give the atoms' displacements, much enlarged and seen along two edges of the cell. Those under 15% of the largest are left out.

With each line a Lorentzian of 6 cm⁻¹, an assumed width, the spectrum's peaks are as follows, in % of the tallest.

| cm⁻¹ | Height |
| --- | --- |
| 29 | 65.3 |
| 41 | 74.7 |
| 54 | 52.1 |
| 58 | 46.0 |
| 64 | 61.2 |
| 75 | 90.1 |
| 92 | 16.4 |
| 108 | 53.6 |
| 133 | 11.4 |
| 140 | 17.3 |
| 159 | 100.0 |
| 172 | 28.1 |
| 181 | 37.7 |
| 194 | 94.9 |

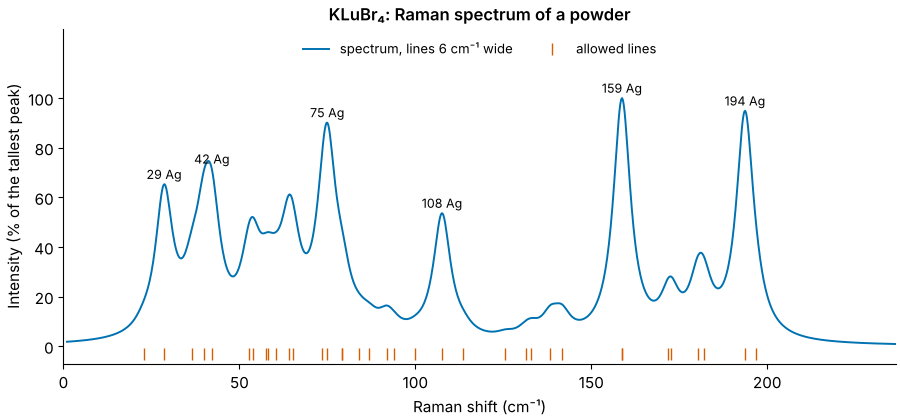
The Stokes Raman spectrum of a powder of polymorph S2 of KLuBr4, for a laser at 532 nm and 300 K, with resonance left out, with an assumed width of 6 cm⁻¹. The ticks mark every real line that symmetry allows.

## Error bars

Strong modes were repeated from a mesh of 4×4×2, which returned:

| cm⁻¹ | Symmetry | Q | At +Q | At −Q |
| --- | --- | --- | --- | --- |
| 158.7 | Ag | 0.6846 | 2.981638 3.108200 3.074372 0.000000 0.026652 0.000000 | 2.942073 3.104468 3.062747 0.000000 0.030967 0.000000 |
| 75.0 | Ag | 0.7300 | 2.953826 3.111014 3.070808 0.000000 0.032741 0.000000 | 2.969388 3.101584 3.066220 0.000000 0.024913 0.000000 |

For the mode at 159 cm⁻¹ (Ag), the tensor above, which is averaged over the symmetry, has a summed square of 3.778 Å⁴/amu. Times (8πQ/V)², with V = 804.01 Å³, that is 0.00173 for the change in ε∞. The repeat gives 0.001752, which differs by 2%, rounded up. For the mode at 75 cm⁻¹ (Ag), the tensor above, which is averaged over the symmetry, has a summed square of 0.8991 Å⁴/amu. Times (8πQ/V)², with V = 804.01 Å³, that is 0.0004682 for the change in ε∞. The repeat gives 0.0004747, which differs by 2%, rounded up. The areas are uncertain by about as much.

The error bars are numerical, and rounded up. They leave out the functional's own error, which is usually the larger, and all effects of temperature.

```
Our DFT code, r²SCAN, the Raman tensors by third-order perturbation theory: 24 atoms (P2_1/c at rest), 3×3×1 k-points, 500 eV, 27.1 min on 60 CPU threads (Intel(R) Xeon(R) Processor @ 2.30GHz)
Our DFT code, r²SCAN, ε∞ of a frozen mode: 24 atoms (P2_1/c at rest), 3×3×1 k-points, 500 eV, 158 s (median of 66 runs) on 16 CPU threads (Intel(R) Xeon(R) Processor @ 2.30GHz)
Our DFT code, r²SCAN, ε∞ of a frozen mode: 24 atoms (P2_1/c at rest), 3×3×1 k-points, 500 eV, 3.4 min (median of 4 runs) on 16 CPU threads (Intel(R) Xeon(R) Processor)
Our DFT code, r²SCAN, ε∞ of a frozen mode: 24 atoms (P2_1/c at rest), 3×3×1 k-points, 500 eV, 5.2 min (median of 2 runs) on 16 CPU threads (Intel(R) Xeon(R) Processor @ 2.50GHz)
Our DFT code, r²SCAN, ε∞ of a frozen mode, from a finer mesh: 24 atoms (P2_1/c at rest), 4×4×2 k-points, 500 eV, 11.0 min (median of 4 runs) on 16 CPU threads (Intel(R) Xeon(R) Processor @ 2.30GHz)
```

## Limits

The polarisability is the static one. Widths are assumed, and overtones and longitudinal lines are left out.
